# The statistical mechanics of VXe2Se3N

The nominal charges in VXe2Se3N are V +5, Xe +2, Se -2 and N -3. This works out the orderings within each of its polymorphs, which polymorph is lowest at each temperature, and whether it would split into other compounds. These energies come from a learned interatomic potential, not from DFT, and are for static structures at zero pressure. Heights are in meV per atom above the lowest state that the search found. A structure is given by its space group, its conventional cell in Å and degrees, and one atom of each site, with its Wyckoff position and fractional coordinates. Wave vectors and meshes refer to the primitive cell that was calculated, which isn't always the one printed. An atom's neighbours are those within 1.2 times the distance of its nearest, with each distance scaled by the two atoms' covalent radii, and any within the sum of those radii.

## Exchanges

The energy in eV to exchange two atoms and relax, from the cheapest to the dearest exchange tried:
In S1, in a cell of 56 atoms: N with Se, 5.12 to 5.78; V with Xe, 3.78 to 11.72.
In S2, in a cell of 56 atoms: N with Se, 5.00 to 5.32; V with Xe, 3.60 to 9.77.
In S3, in a cell of 56 atoms: N with Se, 4.65 to 5.91; V with Xe, 4.01 to 10.15.
In S4, in a cell of 56 atoms: N with Se, 4.97 to 5.53; V with Xe, 3.38 to 9.82.
In S5, in a cell of 56 atoms: N with Se, 4.98 to 5.67; V with Xe, 3.39 to 10.31.
In S6, in a cell of 56 atoms: N with Se, 5.03 to 5.52; V with Xe, 1.89 to 9.59.
In S7, in a cell of 56 atoms: N with Se, 5.02 to 5.53; V with Xe, 3.43 to 9.78.
In S8, in a cell of 56 atoms: N with Se, 4.96 to 5.53; V with Xe, 3.18 to 9.67.
In S9, in a cell of 56 atoms: N with Se, 5.01 to 5.46; V with Xe, 3.36 to 9.54.
In S10, in a cell of 56 atoms: N with Se, 4.58 to 5.51; V with Xe, 4.09 to 9.50.
In S11, in a cell of 56 atoms: N with Se, 5.06 to 5.32; V with Xe, 1.80 to 10.28.
In S12, in a cell of 56 atoms: N with Se, 4.93 to 5.34; V with Xe, 2.29 to 9.50.

## Competing phases

46 phases of these elements were relaxed in the same potential. They are known or predicted structures, some with an element swapped. The lowest mixture of them with the composition VXe2Se3N, by shares of the atoms, with formation energies in eV per atom:
0.0952 of VN (P-6m2), -1.1751
0.5238 of V2Se9 (C2/c), -0.4660
0.2857 of Xe (Fm-3m), -0.0001
0.0952 of N2 (Pa-3), 0.0000
The mixture's formation energy is -0.3560 and that of the lowest state of VXe2Se3N is -0.2988 eV per atom, so the crystal lies 57.3 meV/atom above the mixture at 0 K, without zero-point energy. At 0 K in this potential, VXe2Se3N is unstable against decomposition into VN, V2Se9, Xe and N2. A competing phase that the list lacks would raise that height.

Other phases, with the space group that each started in, its formation energy in eV per atom and its height in meV per atom above that mixture's plane:
Xe (P63/mmc) 0.000, 0
N2 (P42/mnm) 0.000, 0
N2 (R-3c) 0.002, +2
VSe4 (C2/c) -0.487, +21
VSe2 (P-3m1) -0.780, +35
VSe2 (R3m) -0.772, +42
VSe2 (P-6m2) -0.772, +43
Se (P3221) 0.000, +47
Se (P3121) 0.000, +47
VSe5 (Cmcm) -0.380, +51
VSe3 (P21/m) -0.568, +55
Se (P21/c) 0.020, +67
VSe3 (P21/m) -0.551, +72
V5Se8 (C2/m) -0.858, +75
VSe2 (C2221) -0.733, +82
V2Se3 (P-1) -0.874, +94
V2Se3 (P21/m) -0.866, +103
V2Se3 (R-3) -0.848, +120
V2Se3 (P-31c) -0.848, +120
V3Se4 (C2/m) -0.907, +127
V5N6 (P63/mcm) -0.939, +129
V4N5 (I4/m) -0.888, +156
V3Se4 (P63/m) -0.872, +162
V4N3 (I4/mmm) -1.018, +324
VSe (P63/mmc) -0.818, +381
V3N2 (R-3c) -1.018, +392
V9Se8 (P1) -0.782, +484
VSe (Fm-3m) -0.706, +492
V5Se4 (I4/m) -0.766, +561
V2N (P-31m) -0.980, +587
V2N (Pbcn) -0.978, +589
V2Se (C2/m) -0.567, +1016
V8N (P42/mnm) -0.342, +1747
V32N3 (P2/m) -0.258, +1891
V (Im-3m) 0.000, +2350
V (Fm-3m) 0.234, +2585
V (P63/mmc) 0.262, +2612

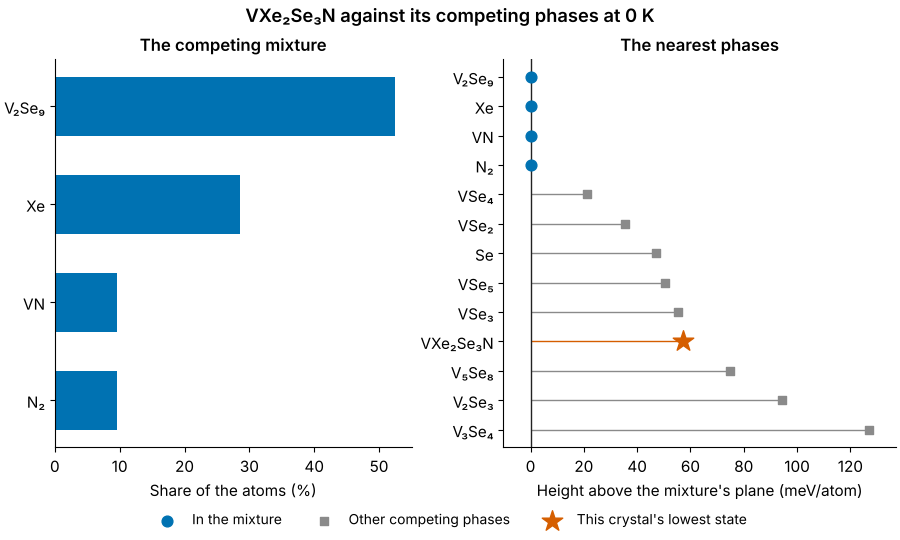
At 0 K the lowest state of VXe2Se3N lies 57.3 meV/atom above the lowest mixture of the competing phases that were tried, which by shares of the atoms is 52% V2Se9, 29% Xe, 10% VN and 10% N2. On the right, the lowest form of each nearby phase is set against a plane through the mixture's energies.

## The polymorphs against temperature

A polymorph is one ordered structure, or one framework with all its orderings, and states of nearly the same structure count as one. Its free energy is its static energy, with the free energy of its own orderings if it has any, plus harmonic vibrations, which for a framework are interpolated between those of up to three orderings. The symmetry copies of a framework's lowest ordering don't count as entropy in it. Polymorphs don't mix: at each temperature the crystal takes the one of lowest free energy. The harmonic estimate flatters floppy frameworks, above all when hot, and knows nothing of melting. Orderings are worked out for only a few frameworks at most, so any other polymorph has no entropy of mixing, and its free energy is an upper bound.

The polymorphs in order of free energy at 300 K, with the space group (at a tolerance of its own, so it can differ from the other tables') and the volume in Å³/atom of the lowest state, and the energy in meV per atom above the products: static, and then the free energy at 100, 300, 600 and 900 K:
S252, P1, 33.80: +59.9; +55.5, +101.3, +197.3, +289.9 (soft modes, so its free energy is rough)
S223, P1, 33.67: +59.6; +55.5, +101.7, +198.2, +291.3 (soft modes, so its free energy is rough)
S261, P1, 32.58: +60.0; +55.8, +101.7, +197.8, +290.6 (soft modes, so its free energy is rough)
S230, P1, 33.68: +59.7; +55.6, +101.8, +198.4, +291.6 (soft modes, so its free energy is rough)
S358, P1, 33.27: +61.7; +57.0, +101.8, +196.4, +287.6 (soft modes, so its free energy is rough)
S328, P1, 33.15: +61.0; +56.5, +101.8, +197.1, +289.0 (its lowest state is S327; soft modes, so its free energy is rough)
S234, P1, 33.82: +59.7; +55.6, +101.9, +198.6, +291.9 (soft modes, so its free energy is rough)
S219, P1, 33.80: +59.5; +55.5, +102.0, +198.9, +292.4 (soft modes, so its free energy is rough)
S272, P1, 32.72: +60.1; +56.0, +102.0, +198.4, +291.4 (soft modes, so its free energy is rough)
S243, P1, 32.51: +59.8; +55.8, +102.0, +198.7, +292.0 (its lowest state is S237; soft modes, so its free energy is rough)
S217, P1, 33.68: +59.5; +55.5, +102.1, +199.1, +292.8 (soft modes, so its free energy is rough)
S264, P1, 33.95: +60.0; +55.9, +102.2, +198.9, +292.3 (soft modes, so its free energy is rough)
S338, P1, 33.07: +61.2; +56.8, +102.2, +197.7, +289.8 (soft modes, so its free energy is rough)
S326, P1, 33.03: +61.0; +56.7, +102.2, +197.9, +290.2 (its lowest state is S322; soft modes, so its free energy is rough)
S290, P1, 32.79: +60.5; +56.3, +102.3, +198.6, +291.6 (soft modes, so its free energy is rough)
S189, P1, 33.64: +59.0; +55.4, +102.5, +200.3, +294.8
S304, P1, 32.94: +60.7; +56.6, +102.6, +198.9, +291.9 (soft modes, so its free energy is rough)
S319, P1, 32.94: +60.9; +56.7, +102.7, +199.0, +291.9 (soft modes, so its free energy is rough)
S135, P1, 33.56: +58.5; +55.2, +102.8, +201.5, +296.9
S83, P1, 32.44: +58.2; +55.0, +103.0, +202.4, +298.4
S59, P1, 32.38: +58.1; +54.9, +103.1, +202.6, +298.7
S28, P1, 32.29: +57.8; +54.8, +103.2, +203.0, +299.5 (its lowest state is S11)
S19, P1, 32.37: +57.8; +54.8, +103.3, +203.2, +299.8
S53, P1, 32.39: +58.0; +54.9, +103.3, +203.0, +299.4
S86, P1, 32.50: +58.2; +55.0, +103.3, +203.0, +299.3
S25, P1, 32.31: +57.9; +54.9, +103.4, +203.4, +300.1
S2, P1, 32.35: +57.4; +54.7, +103.6, +204.2, +301.5
S155, P1, 33.62: +58.7; +55.7, +104.0, +203.8, +300.2
S10, P1, 32.37: +57.8; +55.0, +104.0, +204.8, +302.2
S39, P1, 32.28: +57.9; +55.1, +104.1, +204.8, +302.1
S31, P1, 32.30: +57.9; +55.1, +104.1, +204.9, +302.2
S22, P1, 32.37: +57.8; +55.1, +104.3, +205.2, +302.8
S18, P1, 32.40: +57.8; +55.2, +104.4, +205.5, +303.2
S7, P1, 32.30: +57.7; +55.2, +104.5, +205.8, +303.7
S8, P1, 32.08: +57.7; +55.3, +105.0, +206.8, +305.2
S1, P1, 32.08: +57.3; +55.2, +105.4, +208.0, +307.2
S434, P1, 35.90: +66.7; +62.7, +108.9, +205.6, +298.9 (vibrations borrowed from the most alike state; soft modes, so its free energy is rough)

Would VXe2Se3N split into other compounds? At each temperature in K, its lowest polymorph, that polymorph's free energy in meV per atom above the products', so that it splits where this is positive, and the reaction:
0 (static): S1, +57.3; 3 VXe2Se3N → VN + V2Se9 + 6 Xe + 2 N (as solid N2)
100: S2, +54.7; 3 VXe2Se3N → VN + V2Se9 + 6 Xe + N2 (gas)
200: S252, +68.1; 10 VXe2Se3N → 6 VSe2 + 2 V2Se9 + 20 Xe (gas) + 5 N2 (gas)
300: S252, +101.3; 10 VXe2Se3N → 6 VSe2 + 2 V2Se9 + 20 Xe (gas) + 5 N2 (gas)
450: S358, +149.7; 10 VXe2Se3N → 6 VSe2 + 2 V2Se9 + 20 Xe (gas) + 5 N2 (gas)
600: S358, +196.4; 10 VXe2Se3N → 6 VSe2 + 2 V2Se9 + 20 Xe (gas) + 5 N2 (gas)
750: S358, +242.3; 10 VXe2Se3N → 6 VSe2 + 2 V2Se9 + 20 Xe (gas) + 5 N2 (gas)
900: S358, +287.6; 10 VXe2Se3N → 6 VSe2 + 2 V2Se9 + 20 Xe (gas) + 5 N2 (gas)

In this potential, at 100 K VXe2Se3N is unstable, and would split into V2Se9, VN, Xe and N2 gas; at 200, 300, 450, 600, 750 and 900 K it is unstable, and would split into V2Se9, VSe2, N2 gas and Xe gas. The products are the lowest mixture of the competing phases at each temperature, as ordered harmonic solids or ideal gases at 1 bar. There are no liquids, so a temperature at which a gas appears is rough. They form no solid solutions, which flatters a hot crystal. Nothing here says how fast it would split. N2 had over 1% of imaginary modes in a small supercell, which were counted as real, so the products' free energy is rough.

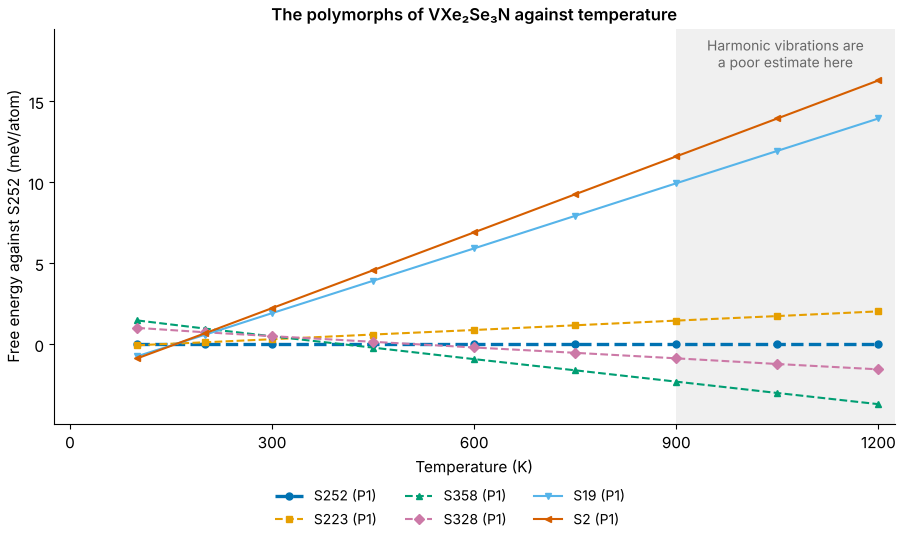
The free energies of the 6 polymorphs that come nearest to the lowest at some temperature up to 900 K, each with harmonic vibrations and any orderings of its own. The lowest is S2 at 100 K, S252 from 200 to 300 K and S358 from 450 to 900 K. The next is S223 at 300 K, 0.3 meV/atom higher, and S328 at 900 K, 1.4 meV/atom higher. Dashed lines are rough: S252, S223, S358 and S328 owe much to soft modes, where the harmonic estimate is poor.

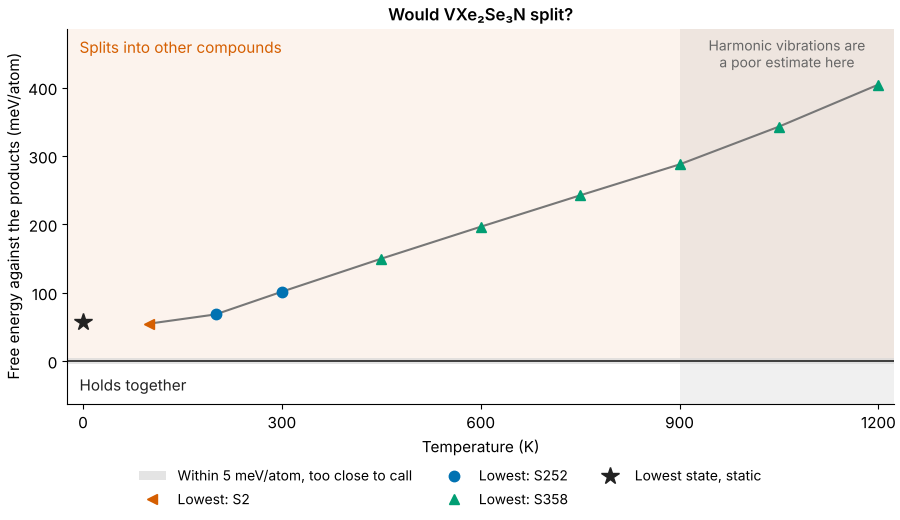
The free energy of the lowest polymorph against the lowest products at each temperature, in the learned potential with harmonic vibrations on both sides. It lies at +101.3 meV/atom at 300 K and +287.6 at 900 K. S252 and S358 owe much to soft modes, where the harmonic estimate is poor. The products are V2Se9, VSe2, N2 gas and Xe gas at 300 K, and the same at 900 K. By 1200 K they are VSe2, N2 gas, Se2 gas and Xe gas. They form no solid solutions, and nothing is allowed to melt.
